# Band edges against the vacuum: Na5Zn3CuSi3Se3Cl18, polymorph F1

The nominal charges in Na5Zn3CuSi3Se3Cl18 are Na +1, Zn +2, Cu +1, Si +4, Se -2 and Cl -1.

## Set-up

The slabs are cut from polymorph F1, in its state F1-1, as DFT relaxed it. The slabs are those of the surface energies, with the same indices.

A crystal's levels have no zero of their own, so a slab ties them to the vacuum. A thin slab's own levels are moved by its faces and by confinement, so the crystal's edges are carried into it instead, by the potential at the cores of the atoms in its middle. The ionisation energy runs from the valence top to the vacuum, and the electron affinity from the conduction bottom. Both depend on the face, through its dipole.

## The crystal

In r²SCAN+rVV10 on a 4×3×2 mesh, VASP printed the potential at each atom's core, and the levels at the k-points of the two edges:

```
 average (electrostatic) potential at core
       1 -51.8268       2 -52.2375       3 -51.6814       4 -51.4184       5 -52.1624
       6 -92.2398       7 -92.1344       8 -92.4174       9-152.6009      10-152.7670
      11-152.5400      12-152.6265      13-152.6762      14-152.8363      15-152.8026
      16-151.6152      17-151.5900      18-151.6297      19-151.3136      20-151.4508
      21-151.3519      22-151.0436      23-151.6435      24-151.9928      25-152.5322
      26-152.8351      27 -61.3219      28 -71.8457      29 -71.7761      30 -71.6779
      31 -60.4282      32 -60.4943      33 -60.1504

 k-point     4 :       0.0000    0.3333    0.0000
  band No.  band energies     occupation 
    117       1.0778      2.00000
    118       1.6267      2.00000
    119       1.6919      2.00000
    120       4.9751      0.00000
    121       5.1938      0.00000
    122       5.2886      0.00000

 k-point     1 :       0.0000    0.0000    0.0000
  band No.  band energies     occupation 
    117       1.0492      2.00000
    118       1.6234      2.00000
    119       1.6894      2.00000
    120       4.6831      0.00000
    121       5.1415      0.00000
    122       5.2457      0.00000
```

The highest filled level is 1.692 eV and the lowest empty one 4.683, on the crystal's own zero. The band structure of this state, which has more k-points and is given with its DFT results, found its top 0.000 eV above the mesh's, so at 1.692 eV, and a gap of 2.991.

## The (001) face

The slab has 33 atoms in 1 repeat of the crystal, and as cut is 14.3 Å thick. No thicker one was run in DFT.

This is VASP's electrostatic energy of an electron, averaged over planes, on the slab's own zero. Each pair is a height above the slab's middle in Å and the energy in eV.

```
−14.07 2.897; −13.57 2.897; −13.07 2.897; −12.57 2.897; −12.07 2.897; −11.57 2.897; −11.07 2.897; −10.57 2.898; −10.07 2.898; −9.57 2.898; −9.07 2.897; −8.57 2.887; −8.07 2.830; −7.57 2.500; −7.07 0.657; −6.57 −4.019; −6.07 −4.741; −5.57 −2.977; −5.07 −0.575; −4.57 −1.576; −4.07 −5.817; −3.57 −7.024; −3.07 −3.993; −2.57 −3.519; −2.07 −3.026; −1.57 −1.200; −1.07 −4.519; −0.57 −8.061; −0.07 −3.839; 0.43 0.032; 0.93 −1.372; 1.43 −4.824; 1.93 −3.966; 2.43 −8.272; 2.93 −8.938; 3.43 −3.034; 3.93 1.086; 4.43 −0.152; 4.93 −3.521; 5.43 −3.076; 5.93 −0.107; 6.43 1.605; 6.93 −0.235; 7.43 0.978; 7.93 2.934; 8.43 3.313; 8.93 3.392; 9.43 3.410; 9.93 3.415; 10.43 3.417; 10.93 3.418; 11.43 3.418; 11.93 3.418; 12.43 3.418; 12.93 3.418; 13.43 3.418; 13.93 3.418
```

The vacuum level, read 1.5 Å from the cell's edge, is 2.897 eV below the slab and 3.418 above it. It changes by 0.000 eV over the next 0.7 Å inward.

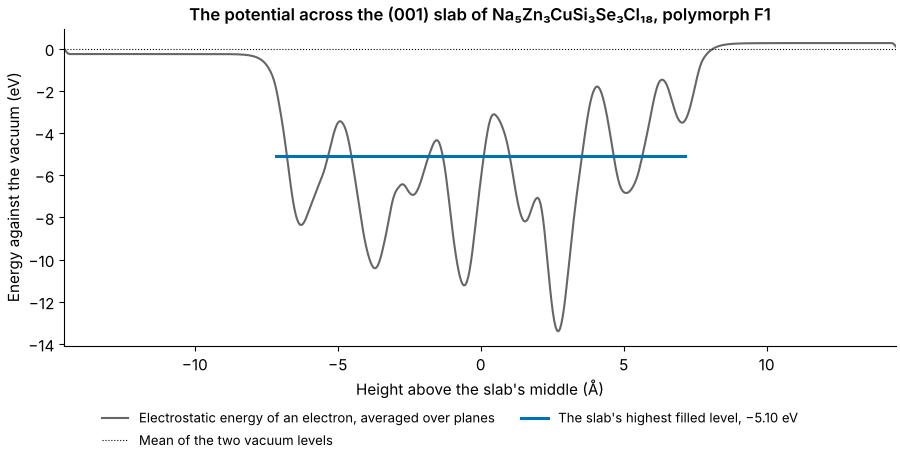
The potential across the (001) slab in r²SCAN+rVV10, with the slab's own highest filled level. The step at the cell's edge is the dipole correction.

VASP printed the potential at each atom's core, and the levels at the k-points of the slab's highest filled one and its lowest empty one:

```
 average (electrostatic) potential at core
       1 -56.8082       2 -56.0027       3 -55.9855       4 -56.4501       5 -55.7363
       6 -96.6123       7 -96.1168       8 -95.8156       9-157.1533      10-157.1235
      11-157.0950      12-155.5770      13-156.0884      14-156.0978      15-155.7519
      16-155.7542      17-155.4727      18-156.8625      19-156.3622      20-156.4021
      21-156.1795      22-156.3173      23-155.9824      24-155.5143      25-154.3989
      26-154.3631      27 -64.9675      28 -75.9909      29 -75.9110      30 -75.0392
      31 -64.3280      32 -64.3965      33 -63.9131

 k-point     3 :       0.0000    0.5000    0.0000
  band No.  band energies     occupation 
    117      -2.5610      2.00000
    118      -2.0615      2.00000
    119      -1.9439      2.00000
    120       0.8710      0.00000
    121       1.3460      0.00000
    122       1.4599      0.00000

 k-point     1 :       0.0000    0.0000    0.0000
  band No.  band energies     occupation 
    117      -2.5960      2.00000
    118      -2.0667      2.00000
    119      -1.9479      2.00000
    120       0.6449      0.00000
    121       1.0679      0.00000
    122       1.3786      0.00000
```

The potential at each atom's core, in eV, is compared with that at the same site of the crystal. The atoms marked as inner give the shift between the two zeros, and the others show how far the face's influence reaches.

| Atom | Height (Å) | In the slab | In the crystal | Shift | Inner |
| --- | --- | --- | --- | --- | --- |
| Cl 9 | −6.60 | −157.153 | −152.601 | −4.552 |  |
| Cl 10 | −6.26 | −157.124 | −152.532 | −4.591 |  |
| Se 31 | −5.92 | −64.328 | −60.150 | −4.178 |  |
| Si 6 | −5.59 | −96.612 | −92.134 | −4.478 |  |
| Na 1 | −4.17 | −56.808 | −52.162 | −4.646 |  |
| Cl 12 | −4.04 | −155.577 | −151.615 | −3.962 |  |
| Zn 28 | −3.97 | −75.991 | −71.846 | −4.145 |  |
| Cl 11 | −3.65 | −157.095 | −152.835 | −4.260 |  |
| Cl 13 | −3.30 | −156.088 | −151.590 | −4.498 |  |
| Na 2 | −3.00 | −56.003 | −51.418 | −4.584 |  |
| Cl 14 | −2.52 | −156.098 | −151.352 | −4.746 | yes |
| Cl 15 | −2.09 | −155.752 | −151.630 | −4.122 | yes |
| Na 3 | −1.43 | −55.986 | −51.681 | −4.304 | yes |
| Cl 16 | −0.75 | −155.754 | −151.451 | −4.303 | yes |
| Na 4 | −0.67 | −56.450 | −52.237 | −4.213 | yes |
| Zn 29 | −0.61 | −75.911 | −71.678 | −4.233 | yes |
| Cl 17 | −0.60 | −155.473 | −151.314 | −4.159 | yes |
| Cl 18 | −0.20 | −156.863 | −152.767 | −4.096 | yes |
| Se 32 | 1.16 | −64.397 | −60.494 | −3.902 | yes |
| Si 7 | 1.53 | −96.117 | −92.240 | −3.877 | yes |
| Cl 19 | 1.55 | −156.362 | −152.803 | −3.560 | yes |
| Cl 20 | 2.44 | −156.402 | −152.626 | −3.776 | yes |
| Cl 21 | 2.66 | −156.179 | −152.676 | −3.503 | yes |
| Cl 22 | 2.71 | −156.317 | −152.540 | −3.777 |  |
| Si 8 | 3.06 | −95.816 | −92.417 | −3.398 |  |
| Se 33 | 3.06 | −63.913 | −60.428 | −3.485 |  |
| Cu 27 | 3.22 | −64.968 | −61.322 | −3.646 |  |
| Cl 23 | 4.72 | −155.982 | −152.836 | −3.146 |  |
| Cl 24 | 5.10 | −155.514 | −151.993 | −3.522 |  |
| Zn 30 | 5.28 | −75.039 | −71.776 | −3.263 |  |
| Cl 25 | 5.64 | −154.399 | −151.044 | −3.355 |  |
| Na 5 | 6.86 | −55.736 | −51.827 | −3.910 |  |
| Cl 26 | 7.08 | −154.363 | −151.643 | −2.720 |  |

The 13 inner atoms' mean shift is −4.061 eV, with a scatter of 0.141 about a slope that, if it went on, would drop 1.29 eV from the middle to a side.

No band edges are taken from this face, since its two sides differ, and its middle holds a field of about 0.2 V/Å, in a slab 14 Å thick. Its own highest filled level lies 4.84 and 5.36 eV under the vacuum below and above.

## The (100) face

The slab has 66 atoms in 2 repeats of the crystal, and as cut is 15.1 Å thick. No thicker one was run in DFT.

This is VASP's electrostatic energy of an electron, averaged over planes, on the slab's own zero. Each pair is a height above the slab's middle in Å and the energy in eV.

```
−14.44 2.973; −13.94 2.972; −13.44 2.972; −12.94 2.972; −12.44 2.972; −11.94 2.972; −11.44 2.971; −10.94 2.971; −10.44 2.971; −9.94 2.968; −9.44 2.956; −8.94 2.888; −8.44 2.501; −7.94 0.574; −7.44 −0.690; −6.94 −0.785; −6.44 −2.710; −5.94 −2.649; −5.44 −2.133; −4.94 −2.941; −4.44 −3.412; −3.94 −3.514; −3.44 −6.879; −2.94 −6.522; −2.44 −3.645; −1.94 −2.131; −1.44 −3.597; −0.94 −4.977; −0.44 −3.953; 0.06 −4.792; 0.56 −4.472; 1.06 −3.382; 1.56 −1.661; 2.06 −3.190; 2.56 −3.411; 3.06 −6.156; 3.56 −6.929; 4.06 −3.513; 4.56 −1.765; 5.06 −2.220; 5.56 −1.691; 6.06 0.270; 6.56 1.677; 7.06 2.199; 7.56 1.799; 8.06 2.839; 8.56 3.293; 9.06 3.369; 9.56 3.381; 10.06 3.383; 10.56 3.383; 11.06 3.382; 11.56 3.382; 12.06 3.382; 12.56 3.382; 13.06 3.382; 13.56 3.382; 14.06 3.382; 14.56 3.382
```

The vacuum level, read 1.5 Å from the cell's edge, is 2.972 eV below the slab and 3.382 above it. It changes by 0.000 eV over the next 0.7 Å inward.

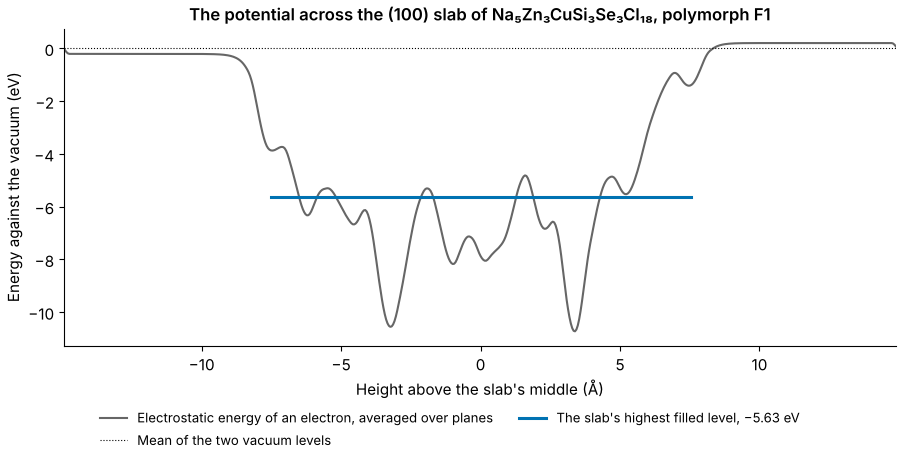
The potential across the (100) slab in r²SCAN+rVV10, with the slab's own highest filled level. The step at the cell's edge is the dipole correction.

VASP printed the potential at each atom's core, and the levels at the k-points of the slab's highest filled one and its lowest empty one:

```
 average (electrostatic) potential at core
       1 -56.0000       2 -56.4478       3 -56.4668       4 -56.5973       5 -55.6315
       6 -56.0702       7 -55.6767       8 -56.1572       9 -56.1844      10 -55.4011
      11 -96.4654      12 -96.6411      13 -96.3467      14 -96.0608      15 -96.3251
      16 -96.1581      17-156.7920      18-157.0254      19-155.6546      20-155.2015
      21-155.9030      22-157.0403      23-155.7565      24-157.0476      25-155.8035
      26-157.0802      27-155.5055      28-155.4833      29-155.8647      30-156.8328
      31-155.5280      32-156.8466      33-156.9228      34-156.7497      35-156.5827
      36-155.6689      37-155.8793      38-156.5663      39-155.6000      40-156.7259
      41-155.2562      42-156.4922      43-155.4453      44-156.7205      45-154.2808
      46-155.0400      47-154.9873      48-156.5461      49-154.6731      50-156.6209
      51-156.6172      52-156.4064      53 -65.4544      54 -65.4986      55 -76.0144
      56 -75.9045      57 -75.8613      58 -75.7954      59 -75.3819      60 -75.3905
      61 -64.3342      62 -64.7334      63 -64.5638      64 -64.0551      65 -64.4116
      66 -64.3985

 k-point     2 :       0.5000    0.0000    0.0000
  band No.  band energies     occupation 
    236      -2.6865      2.00000
    237      -2.5650      2.00000
    238      -2.4507      2.00000
    239       0.8932      0.00000
    240       1.2091      0.00000
    241       1.2780      0.00000

 k-point     1 :       0.0000    0.0000    0.0000
  band No.  band energies     occupation 
    236      -2.7266      2.00000
    237      -2.5710      2.00000
    238      -2.4539      2.00000
    239       0.7418      0.00000
    240       1.0330      0.00000
    241       1.2031      0.00000
```

The potential at each atom's core, in eV, is compared with that at the same site of the crystal. The atoms marked as inner give the shift between the two zeros, and the others show how far the face's influence reaches.

| Atom | Height (Å) | In the slab | In the crystal | Shift | Inner |
| --- | --- | --- | --- | --- | --- |
| Cl 18 | −7.66 | −157.025 | −152.601 | −4.424 |  |
| Cl 17 | −7.57 | −156.792 | −152.835 | −3.957 |  |
| Si 11 | −6.68 | −96.465 | −92.134 | −4.331 |  |
| Se 61 | −6.61 | −64.334 | −60.150 | −4.184 |  |
| Cl 19 | −6.35 | −155.655 | −151.630 | −4.025 |  |
| Cl 20 | −6.07 | −155.202 | −151.993 | −3.209 |  |
| Zn 55 | −5.63 | −76.014 | −71.846 | −4.169 |  |
| Na 2 | −5.53 | −56.448 | −51.681 | −4.766 |  |
| Na 1 | −5.53 | −56.000 | −51.827 | −4.173 |  |
| Cl 21 | −5.33 | −155.903 | −151.615 | −4.288 |  |
| Cl 24 | −4.78 | −157.048 | −152.532 | −4.515 |  |
| Cl 22 | −4.63 | −157.040 | −152.803 | −4.238 |  |
| Cl 23 | −4.41 | −155.756 | −151.451 | −4.306 |  |
| Na 3 | −4.01 | −56.467 | −52.237 | −4.229 |  |
| Zn 56 | −3.93 | −75.904 | −71.776 | −4.128 |  |
| Cl 27 | −3.52 | −155.506 | −151.044 | −4.462 |  |
| Na 4 | −3.47 | −56.597 | −52.162 | −4.435 |  |
| Cl 25 | −3.46 | −155.804 | −151.590 | −4.214 |  |
| Se 62 | −3.36 | −64.733 | −60.428 | −4.305 |  |
| Cl 26 | −3.22 | −157.080 | −152.836 | −4.244 |  |
| Si 12 | −3.11 | −96.641 | −92.417 | −4.224 |  |
| Cl 28 | −3.00 | −155.483 | −151.314 | −4.170 |  |
| Cl 29 | −2.64 | −155.865 | −151.643 | −4.221 | yes |
| Na 5 | −2.52 | −55.632 | −51.418 | −4.213 | yes |
| Zn 57 | −2.50 | −75.861 | −71.678 | −4.183 | yes |
| Cl 30 | −2.28 | −156.833 | −152.626 | −4.206 | yes |
| Cl 31 | −1.68 | −155.528 | −151.352 | −4.176 | yes |
| Cl 32 | −1.32 | −156.847 | −152.676 | −4.170 | yes |
| Cl 33 | −1.14 | −156.923 | −152.767 | −4.156 | yes |
| Cu 53 | −1.11 | −65.454 | −61.322 | −4.133 | yes |
| Na 6 | −0.95 | −56.070 | −51.827 | −4.243 | yes |
| Cl 34 | −0.84 | −156.750 | −152.835 | −3.915 | yes |
| Si 13 | −0.72 | −96.347 | −92.240 | −4.107 | yes |
| Se 63 | −0.47 | −64.564 | −60.494 | −4.069 | yes |
| Cl 35 | −0.16 | −156.583 | −152.601 | −3.982 | yes |
| Cl 36 | 0.10 | −155.669 | −151.630 | −4.039 | yes |
| Cl 37 | 0.42 | −155.879 | −151.993 | −3.887 | yes |
| Se 64 | 0.44 | −64.055 | −60.150 | −3.905 | yes |
| Si 14 | 0.47 | −96.061 | −92.134 | −3.926 | yes |
| Na 7 | 0.89 | −55.677 | −51.681 | −3.995 | yes |
| Cl 38 | 0.95 | −156.566 | −152.540 | −4.026 | yes |
| Zn 58 | 1.07 | −75.795 | −71.846 | −3.950 | yes |
| Cl 39 | 1.24 | −155.600 | −151.615 | −3.985 | yes |
| Cl 40 | 1.94 | −156.726 | −152.803 | −3.923 | yes |
| Cl 41 | 2.20 | −155.256 | −151.451 | −3.805 | yes |
| Cl 42 | 2.26 | −156.492 | −152.532 | −3.960 | yes |
| Na 8 | 2.48 | −56.157 | −52.237 | −3.920 | yes |
| Zn 59 | 2.64 | −75.382 | −71.776 | −3.606 | yes |
| Se 65 | 2.90 | −64.412 | −60.428 | −3.983 |  |
| Cl 44 | 3.22 | −156.720 | −152.836 | −3.884 |  |
| Cl 45 | 3.27 | −154.281 | −151.044 | −3.237 |  |
| Cl 43 | 3.27 | −155.445 | −151.590 | −3.855 |  |
| Si 15 | 3.40 | −96.325 | −92.417 | −3.908 |  |
| Na 9 | 3.44 | −56.184 | −52.162 | −4.022 |  |
| Cl 46 | 3.51 | −155.040 | −151.314 | −3.726 |  |
| Cl 47 | 3.83 | −154.987 | −151.643 | −3.344 |  |
| Na 10 | 3.97 | −55.401 | −51.418 | −3.983 |  |
| Zn 60 | 4.17 | −75.391 | −71.678 | −3.713 |  |
| Cl 48 | 4.28 | −156.546 | −152.626 | −3.920 |  |
| Cu 54 | 4.67 | −65.499 | −61.322 | −4.177 |  |
| Cl 49 | 4.96 | −154.673 | −151.352 | −3.321 |  |
| Cl 50 | 5.24 | −156.621 | −152.676 | −3.945 |  |
| Cl 51 | 5.41 | −156.617 | −152.767 | −3.850 |  |
| Si 16 | 5.85 | −96.158 | −92.240 | −3.918 |  |
| Se 66 | 6.20 | −64.398 | −60.494 | −3.904 |  |
| Cl 52 | 7.51 | −156.406 | −152.540 | −3.866 |  |

The 26 inner atoms' mean shift is −4.027 eV, with a scatter of 0.080 about a slope that, if it went on, would drop 0.59 eV from the middle to a side.

No band edges are taken from this face, since its two sides differ, and its middle holds a field of about 0.08 V/Å, in a slab 15 Å thick. Its own highest filled level lies 5.42 and 5.83 eV under the vacuum below and above.

## The (010) face

The slab has 66 atoms in 2 repeats of the crystal, and as cut is 19.7 Å thick. No thicker one was run in DFT.

This is VASP's electrostatic energy of an electron, averaged over planes, on the slab's own zero. Each pair is a height above the slab's middle in Å and the energy in eV.

```
−16.76 6.119; −16.26 6.119; −15.76 6.119; −15.26 6.119; −14.76 6.119; −14.26 6.119; −13.76 6.119; −13.26 6.119; −12.76 6.118; −12.26 6.116; −11.76 6.111; −11.26 6.087; −10.76 5.949; −10.26 5.165; −9.76 3.250; −9.26 1.522; −8.76 −0.611; −8.26 −0.534; −7.76 0.531; −7.26 1.045; −6.76 −1.685; −6.26 −3.504; −5.76 −4.972; −5.26 −1.256; −4.76 −0.915; −4.26 −0.079; −3.76 0.074; −3.26 −4.478; −2.76 −5.874; −2.26 −4.330; −1.76 −0.275; −1.26 1.034; −0.76 −1.622; −0.26 −4.472; 0.24 −7.338; 0.74 −5.997; 1.24 −3.411; 1.74 −0.683; 2.24 −2.078; 2.74 −4.412; 3.24 −6.681; 3.74 −7.259; 4.24 −3.830; 4.74 −3.899; 5.24 −1.949; 5.74 −3.657; 6.24 −7.497; 6.74 −7.867; 7.24 −7.244; 7.74 −1.510; 8.24 −0.148; 8.74 −1.495; 9.24 −3.463; 9.74 −3.897; 10.24 −0.712; 10.74 1.393; 11.24 1.788; 11.74 1.856; 12.24 1.867; 12.74 1.868; 13.24 1.867; 13.74 1.867; 14.24 1.866; 14.74 1.865; 15.24 1.865; 15.74 1.865; 16.24 1.865; 16.74 1.865
```

The vacuum level, read 1.5 Å from the cell's edge, is 6.119 eV below the slab and 1.865 above it. It changes by 0.000 eV over the next 0.7 Å inward.

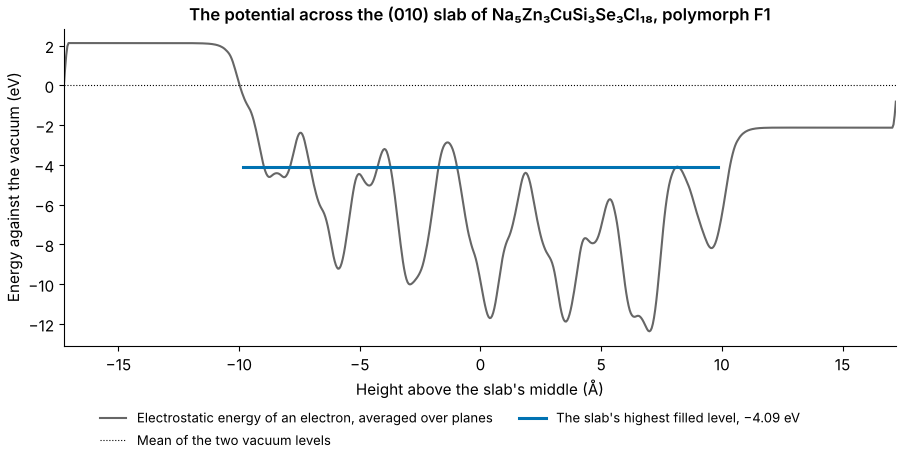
The potential across the (010) slab in r²SCAN+rVV10, with the slab's own highest filled level. The step at the cell's edge is the dipole correction.

VASP printed the potential at each atom's core, and the levels at the k-points of the slab's highest filled one and its lowest empty one:

```
 average (electrostatic) potential at core
       1 -53.9278       2 -53.2892       3 -53.3961       4 -54.7734       5 -55.1409
       6 -56.0058       7 -56.1684       8 -56.1207       9 -57.1927      10 -57.3886
      11 -93.5022      12 -94.6773      13 -95.2091      14 -96.0148      15 -97.2161
      16 -97.1865      17-153.7496      18-153.7693      19-153.8482      20-152.4226
      21-152.8021      22-152.9560      23-153.8827      24-153.6901      25-153.6706
      26-153.0161      27-153.9481      28-155.1799      29-155.0707      30-154.1165
      31-155.3401      32-156.2535      33-156.0327      34-155.9141      35-156.2113
      36-156.3124      37-155.8548      38-155.4326      39-155.0278      40-155.5694
      41-156.3653      42-156.2636      43-156.2161      44-156.2572      45-156.4942
      46-157.6898      47-157.5861      48-156.5507      49-157.6554      50-157.7858
      51-157.5301      52-157.7340      53 -63.0619      54 -65.7512      55 -73.1307
      56 -73.6791      57 -74.2512      58 -76.0188      59 -76.1549      60 -76.6957
      61 -61.9524      62 -62.4050      63 -62.8605      64 -64.6678      65 -65.0875
      66 -65.0131

 k-point     3 :       0.0000    0.5000    0.0000
  band No.  band energies     occupation 
    236      -0.6113      2.00000
    237      -0.1273      2.00000
    238      -0.0931      1.99978
    239       0.1932      0.00000
    240       0.3732      0.00000
    241       0.6666      0.00000

 k-point     1 :       0.0000    0.0000    0.0000
  band No.  band energies     occupation 
    236      -0.6112      2.00000
    237      -0.1163      2.00000
    238      -0.0933      1.99979
    239       0.0598      0.00044
    240       0.3604      0.00000
    241       0.6519      0.00000
```

The potential at each atom's core, in eV, is compared with that at the same site of the crystal. The atoms marked as inner give the shift between the two zeros, and the others show how far the face's influence reaches.

| Atom | Height (Å) | In the slab | In the crystal | Shift | Inner |
| --- | --- | --- | --- | --- | --- |
| Cl 17 | −9.72 | −153.750 | −152.767 | −0.983 |  |
| Cl 19 | −8.93 | −153.848 | −152.626 | −1.222 |  |
| Cl 18 | −8.87 | −153.769 | −152.540 | −1.229 |  |
| Si 11 | −8.50 | −93.502 | −92.240 | −1.262 |  |
| Cl 20 | −8.02 | −152.423 | −151.451 | −0.972 |  |
| Cl 21 | −7.96 | −152.802 | −151.044 | −1.758 |  |
| Cl 22 | −6.94 | −152.956 | −151.352 | −1.604 |  |
| Na 1 | −6.80 | −53.928 | −51.827 | −2.101 |  |
| Zn 55 | −6.67 | −73.131 | −71.678 | −1.453 |  |
| Se 61 | −6.33 | −61.952 | −60.494 | −1.458 |  |
| Zn 56 | −6.03 | −73.679 | −71.776 | −1.903 |  |
| Na 2 | −6.00 | −53.289 | −51.681 | −1.608 |  |
| Cu 53 | −5.92 | −63.062 | −61.322 | −1.740 |  |
| Cl 23 | −5.87 | −153.883 | −151.993 | −1.890 |  |
| Cl 24 | −5.61 | −153.690 | −151.615 | −2.075 |  |
| Se 62 | −5.56 | −62.405 | −60.428 | −1.977 |  |
| Na 3 | −4.72 | −53.396 | −51.418 | −1.978 |  |
| Cl 25 | −4.59 | −153.671 | −151.643 | −2.027 |  |
| Cl 26 | −4.51 | −153.016 | −151.314 | −1.702 |  |
| Zn 57 | −3.41 | −74.251 | −71.846 | −2.406 | yes |
| Si 12 | −3.39 | −94.677 | −92.417 | −2.260 | yes |
| Cl 27 | −3.18 | −153.948 | −151.630 | −2.318 | yes |
| Cl 28 | −2.92 | −155.180 | −152.803 | −2.377 | yes |
| Se 63 | −2.73 | −62.861 | −60.150 | −2.710 | yes |
| Cl 29 | −2.72 | −155.071 | −152.676 | −2.394 | yes |
| Cl 30 | −2.27 | −154.117 | −151.590 | −2.526 | yes |
| Cl 31 | −2.17 | −155.340 | −152.836 | −2.504 | yes |
| Na 4 | −2.08 | −54.773 | −52.162 | −2.611 | yes |
| Na 5 | −1.45 | −55.141 | −52.237 | −2.903 | yes |
| Si 13 | −0.60 | −95.209 | −92.134 | −3.075 | yes |
| Cl 32 | −0.46 | −156.254 | −152.767 | −3.487 | yes |
| Cl 33 | −0.21 | −156.033 | −152.835 | −3.198 | yes |
| Cl 34 | 0.27 | −155.914 | −152.601 | −3.313 | yes |
| Cl 35 | 0.42 | −156.211 | −152.540 | −3.671 | yes |
| Cl 36 | 0.43 | −156.312 | −152.626 | −3.686 | yes |
| Cl 37 | 0.46 | −155.855 | −152.532 | −3.323 | yes |
| Si 14 | 0.85 | −96.015 | −92.240 | −3.775 | yes |
| Cl 38 | 1.21 | −155.433 | −151.451 | −3.982 | yes |
| Cl 39 | 1.40 | −155.028 | −151.044 | −3.984 | yes |
| Cl 40 | 2.43 | −155.569 | −151.352 | −4.218 | yes |
| Zn 58 | 2.68 | −76.019 | −71.678 | −4.341 | yes |
| Na 6 | 2.70 | −56.006 | −51.827 | −4.179 | yes |
| Se 64 | 2.98 | −64.668 | −60.494 | −4.173 | yes |
| Zn 59 | 3.38 | −76.155 | −71.776 | −4.379 | yes |
| Na 7 | 3.43 | −56.168 | −51.681 | −4.487 | yes |
| Cu 54 | 3.57 | −65.751 | −61.322 | −4.429 | yes |
| Cl 41 | 3.60 | −156.365 | −151.993 | −4.373 | yes |
| Cl 42 | 3.73 | −156.264 | −151.615 | −4.648 | yes |
| Se 65 | 3.81 | −65.088 | −60.428 | −4.659 | yes |
| Na 8 | 4.65 | −56.121 | −51.418 | −4.702 |  |
| Cl 43 | 4.75 | −156.216 | −151.643 | −4.573 |  |
| Cl 44 | 4.78 | −156.257 | −151.314 | −4.944 |  |
| Zn 60 | 5.95 | −76.696 | −71.846 | −4.850 |  |
| Si 15 | 5.97 | −97.216 | −92.417 | −4.799 |  |
| Cl 45 | 6.18 | −156.494 | −151.630 | −4.864 |  |
| Cl 46 | 6.32 | −157.690 | −152.803 | −4.887 |  |
| Se 66 | 6.69 | −65.013 | −60.150 | −4.863 |  |
| Cl 47 | 6.97 | −157.586 | −152.676 | −4.910 |  |
| Na 10 | 7.06 | −57.389 | −52.237 | −5.151 |  |
| Cl 49 | 7.12 | −157.655 | −152.836 | −4.819 |  |
| Cl 48 | 7.19 | −156.551 | −151.590 | −4.961 |  |
| Na 9 | 7.34 | −57.193 | −52.162 | −5.030 |  |
| Si 16 | 8.84 | −97.186 | −92.134 | −5.052 |  |
| Cl 50 | 9.30 | −157.786 | −152.835 | −4.951 |  |
| Cl 51 | 9.68 | −157.530 | −152.601 | −4.929 |  |
| Cl 52 | 9.90 | −157.734 | −152.532 | −5.202 |  |

The 30 inner atoms' mean shift is −3.480 eV, with a scatter of 0.132 about a slope that, if it went on, would drop 3.18 eV from the middle to a side.

No band edges are taken from this face, since its two sides differ, and its middle holds a field of about 0.3 V/Å, in a slab 20 Å thick. Its own highest filled level lies 6.21 and 1.96 eV under the vacuum below and above.

## Limits

The faces are clean and in vacuum. Water, adsorbates or another termination add dipoles, which would move these levels. Spin–orbit coupling is left out, and would move an edge that lies on a heavy element. (001) gives no band edges, since its two sides differ, and its middle holds a field of about 0.2 V/Å, in a slab 14 Å thick. (100) gives no band edges, since its two sides differ, and its middle holds a field of about 0.08 V/Å, in a slab 15 Å thick. (010) gives no band edges, since its two sides differ, and its middle holds a field of about 0.3 V/Å, in a slab 20 Å thick.
